# Piezoelectricity, polarisation and second harmonics: Cs8Na8LiGaCuAgCl20, polymorph F2

The nominal charges in Cs8Na8LiGaCuAgCl20 are Cs +1, Na +1, Li +1, Ga +1, Cu +1, Ag +1 and Cl -1.

The state of this polymorph that was run is F2-1.

## Strained cells

The point group 1 has no inversion centre, so a strain can polarise the crystal. The relaxed cell was strained in each of the six ways, in both senses, with the atoms held at their fractional places. Each cell gave its polarisation as a Berry phase, its stress and its forces, in r²SCAN+rVV10 in our DFT code, on a mesh of 3×3×3 k-points. Shears are engineering strains, and a positive stress is a tension. The phases are along the cell's three vectors, in cycles, and only their changes mean anything. For each cell our DFT code printed the axis, the mesh, and the electronic, ionic and total phases, and returned the stress in GPa, as xx, yy, zz, yz, xz and xy, and the forces in eV/Å:

```
strain xx +1%
b1 3×3×3 -0.18113192 167.57372585 167.39259393
b2 3×3×3 -0.60281916 164.19915202 163.59633287
b3 3×3×3 -0.60816542 154.16819163 153.56002622
stress 0.3911 0.1459 0.1146 -0.0199 -0.0120 -0.0127
Li1 -0.01072 0.01377 0.00807
Na1 -0.00468 0.00192 0.00302
Na2 -0.00357 -0.00254 0.00100
Na3 -0.01623 0.01277 0.00893
Na4 0.01286 -0.00416 -0.00370
Na5 0.00808 -0.00692 0.00433
Na6 0.01185 0.00083 -0.00137
Na7 0.01161 -0.00820 -0.00496
Na8 -0.00416 0.00033 0.00010
Cl1 0.00811 0.00109 -0.00258
Cl2 0.00907 -0.01510 0.01270
Cl3 -0.00967 -0.00358 -0.00206
Cl4 -0.00163 0.00047 -0.00199
Cl5 -0.02386 -0.00476 0.00144
Cl6 0.02046 0.00718 0.00651
Cl7 0.02165 0.00334 -0.00054
Cl8 0.02239 -0.02042 0.01257
Cl9 -0.01006 0.00496 -0.01206
Cl10 -0.07701 0.00321 -0.00241
Cl11 -0.00324 -0.00750 -0.00430
Cl12 -0.00402 0.00030 -0.00344
Cl13 0.06425 0.00769 -0.02057
Cl14 -0.00445 0.00145 0.00191
Cl15 0.00587 0.00726 -0.00022
Cl16 0.00506 0.00748 -0.01461
Cl17 -0.00876 -0.00603 0.00398
Cl18 -0.02437 -0.00120 0.00629
Cl19 0.00004 0.00050 0.00228
Cl20 -0.00520 0.00408 0.00325
Cu1 -0.00138 0.00143 0.02124
Ga1 0.03955 -0.00835 0.00605
Ag1 -0.00981 0.01160 -0.02252
Cs1 0.00643 0.00881 -0.00084
Cs2 -0.01061 -0.00517 0.01103
Cs3 -0.01031 -0.00024 -0.00881
Cs4 -0.01642 -0.01499 -0.00334
Cs5 0.01128 0.01340 -0.00805
Cs6 0.00695 -0.00667 0.00237
Cs7 0.00761 -0.00004 -0.00466
Cs8 -0.01295 0.00200 0.00581

strain xx -1%
b1 3×3×3 -0.17705930 167.57372585 167.39666656
b2 3×3×3 -0.60233722 164.19915202 163.59681481
b3 3×3×3 -0.60868702 154.16819163 153.55950462
stress -0.4270 -0.1547 -0.1214 0.0226 0.0146 0.0189
Li1 0.01334 -0.01528 -0.00861
Na1 0.00523 -0.00244 -0.00257
Na2 0.00348 0.00059 -0.00060
Na3 0.01856 -0.01324 -0.00965
Na4 -0.01385 0.00482 0.00467
Na5 -0.00948 0.00781 -0.00388
Na6 -0.01341 -0.00053 0.00280
Na7 -0.01330 0.00851 0.00551
Na8 0.00469 -0.00064 0.00046
Cl1 -0.00853 -0.00116 0.00154
Cl2 -0.00978 0.01680 -0.01467
Cl3 0.01056 0.00347 0.00118
Cl4 0.00181 0.00155 0.00416
Cl5 0.02619 0.00444 0.00044
Cl6 -0.02160 -0.00748 -0.00667
Cl7 -0.02387 -0.00321 0.00097
Cl8 -0.02745 0.02074 -0.01517
Cl9 0.00805 -0.00743 0.01312
Cl10 0.08565 -0.00366 0.00137
Cl11 0.00437 0.00844 0.00456
Cl12 0.00518 -0.00043 0.00296
Cl13 -0.07410 -0.00658 0.02190
Cl14 0.00541 -0.00128 -0.00337
Cl15 -0.00583 -0.00731 0.00032
Cl16 -0.00470 -0.00905 0.01480
Cl17 0.00998 0.00650 -0.00494
Cl18 0.02591 0.00040 -0.00730
Cl19 -0.00002 -0.00011 -0.00340
Cl20 0.00514 -0.00406 -0.00249
Cu1 0.00721 -0.00230 -0.02473
Ga1 -0.04803 0.00863 -0.00080
Ag1 0.01580 -0.01182 0.02226
Cs1 -0.00743 -0.00984 0.00137
Cs2 0.01091 0.00641 -0.01108
Cs3 0.01144 -0.00162 0.00834
Cs4 0.01854 0.01828 0.00083
Cs5 -0.01175 -0.01517 0.00944
Cs6 -0.00938 0.00942 -0.00376
Cs7 -0.00809 -0.00070 0.00553
Cs8 0.01312 -0.00147 -0.00501

strain yy +1%
b1 3×3×3 -0.17881189 167.57372585 167.39491397
b2 3×3×3 -0.60003643 164.19915202 163.59911559
b3 3×3×3 -0.60846338 154.16819163 153.55972825
stress 0.1468 0.4794 0.1342 -0.0166 0.0105 0.0326
Li1 -0.00135 -0.01061 0.01320
Na1 -0.00632 -0.02215 0.00654
Na2 0.00346 -0.00315 0.00231
Na3 0.00194 0.01525 -0.00426
Na4 0.00354 0.01815 -0.01422
Na5 -0.00239 -0.00980 -0.00545
Na6 -0.00512 -0.01304 0.01384
Na7 0.00274 0.01223 -0.00825
Na8 -0.00063 -0.00666 0.00060
Cl1 -0.00225 -0.00660 0.00207
Cl2 0.00062 0.01279 0.01548
Cl3 -0.00637 -0.02148 0.00734
Cl4 0.00357 0.03049 0.02361
Cl5 -0.00361 0.03666 -0.00489
Cl6 0.00261 -0.01267 0.00236
Cl7 0.01102 0.11071 0.00893
Cl8 -0.03794 -0.11550 0.02551
Cl9 -0.01170 -0.01075 -0.00808
Cl10 -0.01141 -0.00224 -0.00366
Cl11 -0.01297 -0.06592 -0.00763
Cl12 0.00617 0.01839 0.00095
Cl13 0.00575 0.02607 -0.01645
Cl14 0.00493 0.00806 0.00373
Cl15 0.01070 0.02315 -0.00776
Cl16 -0.00020 -0.00858 -0.01482
Cl17 0.00020 0.00390 0.00079
Cl18 -0.01079 -0.01751 0.01734
Cl19 -0.00010 -0.01177 -0.00705
Cl20 0.00618 0.01034 -0.01008
Cu1 0.02896 0.05895 -0.04065
Ga1 -0.00667 -0.04572 -0.02504
Ag1 0.03201 -0.00679 0.01804
Cs1 0.00234 -0.03413 0.00829
Cs2 0.00449 0.01408 -0.00279
Cs3 -0.01142 -0.01570 0.00601
Cs4 0.00565 0.01741 -0.00112
Cs5 -0.00118 0.00525 0.00691
Cs6 0.00078 0.00079 -0.01505
Cs7 0.00583 0.00994 0.00745
Cs8 -0.01105 0.00815 0.00579

strain yy -1%
b1 3×3×3 -0.17946239 167.57372585 167.39426346
b2 3×3×3 -0.60516404 164.19915202 163.59398799
b3 3×3×3 -0.60838784 154.16819163 153.55980380
stress -0.1538 -0.5258 -0.1426 0.0191 -0.0118 -0.0400
Li1 0.00127 0.01331 -0.01520
Na1 0.00747 0.02533 -0.00786
Na2 -0.00514 0.00147 -0.00171
Na3 -0.00102 -0.01335 0.00300
Na4 -0.00419 -0.02135 0.01726
Na5 0.00299 0.01111 0.00597
Na6 0.00596 0.01550 -0.01528
Na7 -0.00359 -0.01627 0.01023
Na8 0.00065 0.00757 0.00005
Cl1 0.00319 0.00713 -0.00346
Cl2 0.00064 -0.01485 -0.01624
Cl3 0.00682 0.02376 -0.00908
Cl4 -0.00357 -0.02985 -0.02317
Cl5 0.00334 -0.04083 0.00721
Cl6 -0.00194 0.01455 -0.00280
Cl7 -0.01143 -0.12501 -0.00993
Cl8 0.04080 0.12584 -0.03116
Cl9 0.01199 0.00996 0.00850
Cl10 0.01020 0.00242 0.00423
Cl11 0.01516 0.07256 0.00847
Cl12 -0.00682 -0.02032 -0.00113
Cl13 -0.00885 -0.02747 0.01782
Cl14 -0.00514 -0.00947 -0.00465
Cl15 -0.01131 -0.02496 0.00901
Cl16 0.00135 0.00821 0.01522
Cl17 0.00017 -0.00407 -0.00128
Cl18 0.01061 0.01839 -0.01919
Cl19 0.00006 0.01303 0.00654
Cl20 -0.00683 -0.01071 0.01169
Cu1 -0.02678 -0.06760 0.04371
Ga1 0.00827 0.05523 0.03401
Ag1 -0.03609 0.00513 -0.02386
Cs1 -0.00330 0.03847 -0.00898
Cs2 -0.00510 -0.01546 0.00388
Cs3 0.01121 0.01534 -0.00792
Cs4 -0.00601 -0.01974 -0.00082
Cs5 0.00098 -0.00533 -0.00713
Cs6 -0.00069 0.00149 0.01564
Cs7 -0.00664 -0.01125 -0.00741
Cs8 0.01134 -0.00792 -0.00435

strain zz +1%
b1 3×3×3 -0.18007458 167.57372585 167.39365128
b2 3×3×3 -0.60231641 164.19915202 163.59683561
b3 3×3×3 -0.60989584 154.16819163 153.55829579
stress 0.1163 0.1348 0.4453 -0.0075 -0.0147 0.0026
Li1 0.01350 0.00450 -0.00362
Na1 0.00150 0.00924 -0.02811
Na2 0.00192 -0.00422 -0.00254
Na3 0.01576 0.01960 0.00231
Na4 -0.00556 -0.00960 0.01869
Na5 0.00417 0.00731 0.01152
Na6 -0.00631 0.01982 -0.01262
Na7 -0.00455 -0.02266 0.01446
Na8 0.00032 -0.00001 0.00296
Cl1 0.00574 -0.00287 -0.00760
Cl2 -0.03758 -0.00030 0.02829
Cl3 0.00323 0.01044 -0.02355
Cl4 0.00094 0.02306 0.04885
Cl5 -0.00468 -0.01705 -0.00185
Cl6 0.00489 -0.00378 -0.01248
Cl7 -0.00141 0.01693 0.01137
Cl8 -0.00428 -0.00077 -0.00555
Cl9 -0.01442 -0.02107 -0.00299
Cl10 -0.00538 -0.00899 0.01969
Cl11 0.00232 -0.01966 -0.00320
Cl12 -0.00424 0.00071 0.01077
Cl13 0.04584 0.02537 -0.08948
Cl14 -0.00276 0.00588 -0.01727
Cl15 0.00067 -0.00694 0.02479
Cl16 0.00620 0.00397 -0.08360
Cl17 -0.00512 0.00360 0.01095
Cl18 -0.00272 0.00403 0.02303
Cl19 0.00482 -0.00011 0.00121
Cl20 -0.00824 -0.00309 0.02321
Cu1 -0.02516 -0.03674 0.04582
Ga1 -0.00054 0.00961 0.03502
Ag1 0.01546 -0.01635 -0.01010
Cs1 0.00673 0.00686 -0.01517
Cs2 -0.00396 -0.00421 0.00697
Cs3 0.00363 0.00095 -0.00518
Cs4 -0.00226 -0.00171 -0.00890
Cs5 0.00933 0.00446 0.00258
Cs6 -0.00410 0.00000 -0.00929
Cs7 0.00216 0.00286 -0.00132
Cs8 -0.00584 0.00095 0.00189

strain zz -1%
b1 3×3×3 -0.17817395 167.57372585 167.39555191
b2 3×3×3 -0.60280688 164.19915202 163.59634515
b3 3×3×3 -0.60693461 154.16819163 153.56125702
stress -0.1197 -0.1420 -0.4950 0.0089 0.0164 -0.0025
Li1 -0.01561 -0.00534 0.00660
Na1 -0.00178 -0.01071 0.03375
Na2 -0.00273 0.00184 0.00412
Na3 -0.01630 -0.02117 -0.00306
Na4 0.00640 0.01118 -0.02260
Na5 -0.00484 -0.00720 -0.01280
Na6 0.00628 -0.02214 0.01641
Na7 0.00502 0.02512 -0.01686
Na8 -0.00009 -0.00003 -0.00248
Cl1 -0.00558 0.00278 0.00742
Cl2 0.04210 0.00052 -0.02982
Cl3 -0.00352 -0.01201 0.02479
Cl4 -0.00087 -0.02334 -0.05039
Cl5 0.00463 0.01887 0.00450
Cl6 -0.00471 0.00424 0.01405
Cl7 0.00272 -0.01885 -0.01206
Cl8 0.00308 -0.00148 0.00427
Cl9 0.01465 0.02148 0.00366
Cl10 0.00336 0.01012 -0.02197
Cl11 -0.00279 0.02163 0.00297
Cl12 0.00467 -0.00122 -0.01275
Cl13 -0.05293 -0.02691 0.09707
Cl14 0.00322 -0.00613 0.01782
Cl15 -0.00086 0.00760 -0.02759
Cl16 -0.00581 -0.00634 0.09334
Cl17 0.00573 -0.00311 -0.01230
Cl18 0.00224 -0.00512 -0.02674
Cl19 -0.00517 0.00012 -0.00252
Cl20 0.00937 0.00396 -0.02386
Cu1 0.03493 0.04187 -0.05456
Ga1 0.00058 -0.00915 -0.03919
Ag1 -0.01779 0.01763 0.01064
Cs1 -0.00687 -0.00606 0.01682
Cs2 0.00314 0.00486 -0.00650
Cs3 -0.00374 -0.00201 0.00459
Cs4 0.00230 0.00345 0.00718
Cs5 -0.00937 -0.00593 -0.00259
Cs6 0.00325 0.00191 0.00877
Cs7 -0.00213 -0.00355 0.00145
Cs8 0.00583 -0.00137 0.00032

strain yz +2%
b1 3×3×3 -0.18009398 167.57372585 167.39363188
b2 3×3×3 -0.60144182 164.19915202 163.59771020
b3 3×3×3 -0.60758716 154.16819163 153.56060447
stress -0.0430 -0.0424 -0.0247 0.2670 0.0025 0.0293
Li1 0.01280 0.02883 0.00789
Na1 0.00538 0.01623 0.02075
Na2 0.00391 0.00195 -0.00640
Na3 0.00237 -0.00719 0.03749
Na4 -0.00607 -0.02978 -0.01525
Na5 -0.00911 -0.00235 0.00361
Na6 0.01591 0.02533 0.03882
Na7 -0.00526 -0.01655 -0.04840
Na8 0.00171 0.00006 0.00099
Cl1 0.00520 0.00060 -0.00479
Cl2 -0.00135 0.01483 0.00238
Cl3 0.00143 0.01222 0.01805
Cl4 0.00445 0.03447 0.03295
Cl5 0.01086 -0.01176 -0.02475
Cl6 -0.00094 0.00484 -0.01025
Cl7 0.00453 0.02206 0.04205
Cl8 0.01374 0.05230 -0.00162
Cl9 -0.02041 -0.01683 -0.04718
Cl10 0.00656 -0.00573 -0.01750
Cl11 -0.00174 -0.02087 -0.02848
Cl12 -0.00252 0.00430 0.00245
Cl13 -0.05076 -0.04083 0.04898
Cl14 -0.00146 0.00589 0.01082
Cl15 -0.00467 -0.01945 -0.01354
Cl16 0.00592 -0.03364 0.00625
Cl17 -0.00383 0.00399 0.00658
Cl18 0.00334 0.03676 0.00619
Cl19 0.00136 -0.01092 -0.00267
Cl20 -0.00094 -0.01598 -0.00669
Cu1 0.00014 -0.06115 -0.05610
Ga1 0.01798 -0.07556 0.03522
Ag1 -0.02002 0.08691 -0.07111
Cs1 -0.01564 0.01911 0.01241
Cs2 0.01846 -0.00759 -0.00595
Cs3 -0.02441 0.01399 0.00209
Cs4 0.02825 -0.00317 -0.00461
Cs5 -0.01649 0.01119 0.01323
Cs6 0.02796 -0.03457 -0.00039
Cs7 -0.02249 0.01589 0.01097
Cs8 0.01589 0.00216 0.00544

strain yz -2%
b1 3×3×3 -0.17821548 167.57372585 167.39551038
b2 3×3×3 -0.60367290 164.19915202 163.59547912
b3 3×3×3 -0.60935159 154.16819163 153.55884005
stress 0.0420 0.0290 0.0079 -0.2670 -0.0040 -0.0307
Li1 -0.01519 -0.02709 -0.01085
Na1 -0.00617 -0.01835 -0.02195
Na2 -0.00504 -0.00374 0.00702
Na3 -0.00441 0.00635 -0.03700
Na4 0.00739 0.03165 0.01922
Na5 0.00920 0.00237 -0.00292
Na6 -0.01684 -0.03059 -0.03819
Na7 0.00680 0.02050 0.04885
Na8 -0.00182 -0.00029 -0.00024
Cl1 -0.00400 -0.00046 0.00469
Cl2 0.00234 -0.01693 -0.00527
Cl3 -0.00106 -0.01273 -0.01923
Cl4 -0.00503 -0.03596 -0.03657
Cl5 -0.01057 0.01053 0.02478
Cl6 0.00208 -0.00414 0.01204
Cl7 -0.00397 -0.02489 -0.04460
Cl8 -0.01256 -0.04836 0.00123
Cl9 0.02071 0.01936 0.04762
Cl10 -0.00827 0.00512 0.01477
Cl11 0.00162 0.02350 0.02965
Cl12 0.00236 -0.00445 -0.00412
Cl13 0.04689 0.04002 -0.04181
Cl14 0.00114 -0.00922 -0.01202
Cl15 0.00463 0.02006 0.01342
Cl16 -0.00416 0.03514 -0.00384
Cl17 0.00333 -0.00490 -0.00771
Cl18 -0.00287 -0.03550 -0.00737
Cl19 -0.00165 0.01215 0.00144
Cl20 0.00026 0.01640 0.00729
Cu1 0.00738 0.06196 0.05563
Ga1 -0.01422 0.06660 -0.02375
Ag1 0.01541 -0.07731 0.06269
Cs1 0.01336 -0.01890 -0.01327
Cs2 -0.01809 0.00731 0.00826
Cs3 0.02206 -0.01280 -0.00303
Cs4 -0.02685 0.00200 0.00195
Cs5 0.01597 -0.01023 -0.01236
Cs6 -0.02630 0.03458 0.00244
Cs7 0.02185 -0.01557 -0.01291
Cs8 -0.01572 -0.00315 -0.00415

strain xz +2%
b1 3×3×3 -0.17813922 167.57372585 167.39558664
b2 3×3×3 -0.60366874 164.19915202 163.59548328
b3 3×3×3 -0.60914932 154.16819163 153.55904232
stress -0.0314 0.0211 -0.0378 0.0047 0.2195 -0.0354
Li1 0.01466 0.01751 0.02534
Na1 0.00527 0.00646 0.00667
Na2 -0.00202 0.00174 0.00655
Na3 0.01540 0.00652 0.03057
Na4 -0.00668 -0.00784 -0.01191
Na5 0.00656 -0.00565 0.00329
Na6 0.00261 0.01124 0.00054
Na7 -0.00769 -0.00560 -0.00838
Na8 -0.00185 0.00197 0.00157
Cl1 -0.00200 -0.00119 0.01535
Cl2 0.02413 -0.00159 -0.06845
Cl3 -0.00680 0.00360 0.00592
Cl4 -0.00836 0.00304 -0.00666
Cl5 -0.00024 0.00738 -0.01166
Cl6 0.01318 -0.00561 0.01649
Cl7 -0.00291 0.00122 -0.00810
Cl8 0.02358 0.01511 -0.01121
Cl9 -0.02809 -0.02140 -0.03616
Cl10 -0.00246 0.00832 -0.01365
Cl11 -0.00567 0.00080 0.01625
Cl12 -0.00564 0.00171 -0.00983
Cl13 -0.02986 -0.04183 0.07447
Cl14 0.00578 -0.00299 -0.00683
Cl15 0.00052 -0.00734 -0.00018
Cl16 -0.01828 -0.00023 0.02306
Cl17 0.01093 0.00131 -0.01256
Cl18 0.00990 0.00692 -0.00257
Cl19 0.00329 0.00281 0.00423
Cl20 0.01185 -0.00335 -0.02048
Cu1 0.02371 0.00742 -0.05472
Ga1 -0.00130 0.02819 -0.00823
Ag1 -0.02142 -0.03895 0.04852
Cs1 -0.01215 -0.01280 0.01226
Cs2 0.02405 0.01593 -0.01154
Cs3 -0.01996 -0.02172 0.01065
Cs4 -0.00139 0.02538 -0.00175
Cs5 -0.02359 -0.01438 0.01872
Cs6 0.01294 0.02513 -0.00746
Cs7 -0.01822 -0.02112 0.00498
Cs8 0.01823 0.01390 -0.01317

strain xz -2%
b1 3×3×3 -0.18013844 167.57372585 167.39358742
b2 3×3×3 -0.60142892 164.19915202 163.59772310
b3 3×3×3 -0.60772294 154.16819163 153.56046869
stress 0.0218 -0.0236 0.0245 -0.0017 -0.2154 0.0374
Li1 -0.01706 -0.01974 -0.02598
Na1 -0.00559 -0.00722 -0.00706
Na2 0.00080 -0.00393 -0.00620
Na3 -0.01534 -0.00789 -0.03168
Na4 0.00716 0.00830 0.01344
Na5 -0.00678 0.00617 -0.00256
Na6 -0.00294 -0.01211 -0.00017
Na7 0.00773 0.00629 0.00947
Na8 0.00175 -0.00204 -0.00111
Cl1 0.00155 0.00089 -0.01588
Cl2 -0.01980 0.00207 0.06160
Cl3 0.00628 -0.00379 -0.00632
Cl4 0.00805 -0.00004 0.00867
Cl5 0.00128 -0.00691 0.01121
Cl6 -0.01338 0.00528 -0.01590
Cl7 0.00384 -0.00073 0.00775
Cl8 -0.02550 -0.01489 0.00830
Cl9 0.03110 0.02325 0.03510
Cl10 0.00308 -0.00843 0.01176
Cl11 0.00448 -0.00015 -0.01549
Cl12 0.00674 -0.00184 0.00906
Cl13 0.02682 0.04041 -0.06491
Cl14 -0.00480 0.00290 0.00766
Cl15 0.00001 0.00756 0.00049
Cl16 0.01709 -0.00163 -0.02257
Cl17 -0.00945 -0.00026 0.01162
Cl18 -0.01054 -0.00704 0.00275
Cl19 -0.00367 -0.00283 -0.00544
Cl20 -0.01048 0.00377 0.01921
Cu1 -0.01800 -0.00520 0.04423
Ga1 0.00005 -0.03011 0.01412
Ag1 0.02134 0.03992 -0.04385
Cs1 0.00692 0.01211 -0.01215
Cs2 -0.02007 -0.01576 0.01075
Cs3 0.01617 0.01999 -0.00966
Cs4 0.00368 -0.02493 0.00002
Cs5 0.01983 0.01419 -0.01698
Cs6 -0.00989 -0.02334 0.00685
Cs7 0.01358 0.02115 -0.00419
Cs8 -0.01606 -0.01345 0.01385

strain xy +2%
b1 3×3×3 -0.18057180 167.57372585 167.39315405
b2 3×3×3 -0.60329856 164.19915202 163.59585347
b3 3×3×3 -0.60938830 154.16819163 153.55880334
stress -0.0408 0.0620 0.0028 0.0316 -0.0372 0.2785
Li1 0.02902 -0.00391 0.01640
Na1 0.00462 -0.01333 0.00395
Na2 -0.00068 0.00715 0.00167
Na3 0.03587 0.00486 0.00593
Na4 -0.01040 0.00676 -0.00880
Na5 -0.01133 -0.00597 -0.00713
Na6 -0.00300 -0.00618 0.01497
Na7 -0.01650 0.00490 -0.00722
Na8 0.00118 -0.00326 0.00176
Cl1 -0.00202 -0.00421 -0.00048
Cl2 -0.03206 0.00679 0.00475
Cl3 -0.00403 -0.01086 0.00551
Cl4 -0.00060 0.01012 0.00843
Cl5 0.00262 -0.01066 0.00662
Cl6 0.00654 0.01721 -0.00666
Cl7 -0.00339 0.03160 0.00471
Cl8 -0.02942 -0.07154 0.01689
Cl9 0.01053 -0.03840 -0.02232
Cl10 -0.00217 -0.01602 0.00288
Cl11 -0.00522 -0.01698 -0.00475
Cl12 0.00516 0.01150 0.00298
Cl13 0.00422 0.00192 -0.03672
Cl14 -0.00237 0.00961 -0.00184
Cl15 0.01146 0.02022 -0.00656
Cl16 0.01189 -0.00110 -0.00008
Cl17 -0.00883 -0.00048 0.00080
Cl18 0.00061 -0.02193 0.00573
Cl19 0.00012 -0.00027 0.00188
Cl20 0.00611 0.01059 -0.00150
Cu1 0.00409 0.04465 -0.00470
Ga1 0.00492 -0.04030 0.03122
Ag1 0.01066 0.07224 -0.04352
Cs1 0.02094 0.01385 -0.01327
Cs2 -0.01430 0.00865 0.01665
Cs3 -0.00422 -0.01590 -0.01761
Cs4 -0.03530 0.01213 0.02577
Cs5 0.02762 -0.00389 -0.01495
Cs6 -0.01461 -0.00566 0.02700
Cs7 0.00038 0.01448 -0.02214
Cs8 0.00190 -0.01837 0.01359

strain xy -2%
b1 3×3×3 -0.17775356 167.57372585 167.39597229
b2 3×3×3 -0.60179628 164.19915202 163.59735574
b3 3×3×3 -0.60743910 154.16819163 153.56075253
stress 0.0223 -0.0825 -0.0073 -0.0285 0.0356 -0.2731
Li1 -0.02801 0.00244 -0.01865
Na1 -0.00424 0.01401 -0.00429
Na2 -0.00121 -0.01083 -0.00108
Na3 -0.03253 -0.00681 -0.00661
Na4 0.01012 -0.00720 0.01081
Na5 0.01169 0.00793 0.00759
Na6 0.00191 0.00794 -0.01415
Na7 0.01601 -0.00547 0.00823
Na8 -0.00126 0.00274 -0.00122
Cl1 0.00389 0.00472 -0.00115
Cl2 0.02901 -0.00407 -0.00562
Cl3 0.00452 0.01086 -0.00698
Cl4 0.00260 -0.00809 -0.00624
Cl5 -0.00156 0.01025 -0.00614
Cl6 -0.00541 -0.01813 0.00540
Cl7 0.00245 -0.03122 -0.00375
Cl8 0.02763 0.07664 -0.02095
Cl9 -0.01027 0.03572 0.02545
Cl10 0.00255 0.01680 -0.00320
Cl11 0.00336 0.02184 0.00544
Cl12 -0.00658 -0.01345 -0.00312
Cl13 -0.00567 -0.00255 0.04037
Cl14 0.00010 -0.00856 0.00090
Cl15 -0.01203 -0.02106 0.00757
Cl16 -0.01000 0.00035 -0.00045
Cl17 0.00791 0.00084 -0.00120
Cl18 0.00041 0.02240 -0.00703
Cl19 -0.00013 0.00039 -0.00342
Cl20 -0.00676 -0.01137 0.00281
Cu1 0.00121 -0.04901 0.00291
Ga1 -0.00606 0.03921 -0.02433
Ag1 -0.01122 -0.07593 0.03857
Cs1 -0.02162 -0.00983 0.01158
Cs2 0.01306 -0.00958 -0.01485
Cs3 0.00638 0.01836 0.01671
Cs4 0.03549 -0.01279 -0.02672
Cs5 -0.02673 0.00392 0.01459
Cs6 0.01360 0.00519 -0.02779
Cs7 -0.00103 -0.01290 0.02130
Cs8 -0.00160 0.01630 -0.01142
```

A change of one cycle is a polarisation of one electron's charge times that vector over the volume. For the strain yy the phases change by 0.00065, 0.00513, -0.00008 over 2%. Multiplying by the unstrained vectors, dividing by 1162.43 Å³ and by the strain, and taking 1 e/Å² as 16.022 C/m² gives 0.003, 0.036, -0.001 C/m² along x, y and z. Here and below a 3×6 matrix has the polarisation along x, y and z as rows and the strains xx, yy, zz, yz, xz and xy as columns. With the atoms held, and averaged over the symmetry, the piezoelectric tensor e in C/m² is:

```
-0.027   0.003  -0.004  -0.008   0.008  -0.006
-0.004   0.036   0.009   0.006  -0.007  -0.003
 0.004  -0.001  -0.025   0.007  -0.006  -0.008
```

Real atoms don't stay put. The strain's forces on them, Λ, shift them by Φ⁻¹Λ, where Φ is the force constants, and the Born charges turn those shifts into a polarisation. The shifts, in Å for a strain of 1, are the following for one atom of each site, along x, y and z:

| Site | xx | yy | zz | yz | xz | xy |
| --- | --- | --- | --- | --- | --- | --- |
| Li1 | -2.06 0.49 0.26 | -0.81 0.03 -0.44 | -0.54 -1.51 0.01 | 0.41 -0.37 -0.81 | -0.11 -0.22 -0.25 | 0.51 -1.15 -0.38 |
| Na1 | -0.24 -0.28 0.14 | -0.88 -1.32 -0.23 | -0.25 1.04 -1.14 | 0.21 0.22 0.92 | 0.10 -0.17 0.60 | -0.55 0.00 -0.17 |
| Na2 | 0.28 -0.50 -0.03 | 0.35 -0.62 -0.06 | -0.07 -2.15 -0.34 | 0.30 -0.18 -0.50 | 0.19 -0.13 0.22 | 0.11 0.02 -0.03 |
| Na3 | -3.18 0.88 0.35 | 1.69 0.24 -0.54 | 4.09 0.52 1.06 | 2.09 0.00 1.36 | 1.64 0.38 1.40 | 3.72 -0.28 0.43 |
| Na4 | 0.87 -0.07 -0.51 | 0.33 1.87 -0.35 | 0.73 1.02 0.90 | -0.32 0.55 0.19 | -0.02 0.55 -0.02 | 0.04 0.35 0.65 |
| Na5 | 2.53 -0.32 0.39 | -0.77 1.07 0.35 | -0.57 1.92 0.98 | -0.36 0.39 0.66 | 1.00 -0.36 0.41 | -1.10 0.65 -0.21 |
| Na6 | 0.50 0.56 -0.34 | -0.68 0.13 1.11 | 0.83 2.17 -1.04 | -0.02 0.44 0.75 | 0.39 0.24 -0.22 | 0.25 0.19 0.12 |
| Na7 | 1.78 -1.19 0.01 | -0.03 0.37 -0.51 | 0.11 -0.66 1.38 | -0.75 -0.18 -0.79 | -0.58 0.03 -0.15 | -2.15 0.34 0.64 |
| Na8 | -0.23 0.01 0.22 | -0.69 0.10 -0.46 | 0.00 -0.10 0.47 | -0.05 0.19 0.00 | -0.49 0.17 0.25 | -0.60 -0.03 0.19 |
| Cl1 | 0.59 0.16 0.04 | -0.75 -0.38 0.89 | -0.24 0.66 -0.46 | 0.26 -0.02 0.40 | -0.12 -0.53 0.74 | -0.83 0.02 -0.24 |
| Cl2 | 0.55 -1.63 0.79 | 3.17 0.38 1.10 | -3.42 -2.35 -0.93 | -0.14 -0.03 -0.94 | -0.57 0.16 -1.75 | 0.14 -0.22 -0.72 |
| Cl3 | -0.68 -1.06 -0.47 | -0.69 -0.71 -0.07 | -0.40 -0.19 -0.58 | -0.03 0.35 0.59 | -0.19 0.27 0.14 | -0.78 -0.09 0.64 |
| Cl4 | 0.42 -0.14 -0.51 | -0.91 -1.49 -0.12 | -1.25 -0.31 1.59 | -0.11 0.28 0.66 | -0.38 0.38 -0.23 | -1.42 0.45 0.11 |
| Cl5 | -1.48 -0.40 -0.02 | 0.10 2.44 0.72 | -0.51 -3.01 -2.46 | 0.51 -0.84 -0.80 | 0.05 -0.25 -0.05 | 0.59 -1.16 -0.95 |
| Cl6 | -0.18 1.06 0.34 | -1.18 -1.05 0.08 | -0.72 -1.40 -0.42 | 0.51 -0.25 -0.48 | -0.18 -0.33 0.56 | 0.09 0.07 0.00 |
| Cl7 | 0.80 -0.22 0.40 | -0.57 2.44 -0.30 | -0.74 0.09 0.92 | -0.45 -0.22 1.16 | 0.12 -0.04 -0.15 | -0.34 0.94 -0.12 |
| Cl8 | 1.86 -0.42 0.36 | 0.43 -5.45 -2.76 | -0.39 -0.45 0.27 | -0.02 -0.10 0.23 | 0.76 0.26 0.23 | -0.29 -1.40 0.22 |
| Cl9 | -1.47 -0.20 -0.12 | 1.26 -1.80 -1.17 | -2.29 -1.85 1.04 | 0.34 -0.80 -1.68 | -0.43 -0.33 -1.18 | 0.67 -2.06 -0.82 |
| Cl10 | -1.98 0.52 -0.34 | -0.04 -0.22 0.42 | 0.62 0.12 -0.36 | -0.44 -0.26 -0.30 | -0.22 0.24 -0.04 | 0.18 -0.28 -0.18 |
| Cl11 | -1.03 0.36 -0.11 | 0.31 -1.91 -0.20 | 1.89 -2.36 -0.51 | 1.14 -0.72 -1.15 | 0.23 -1.19 0.84 | 1.92 -0.01 -0.70 |
| Cl12 | 0.13 0.39 -0.13 | 0.38 1.78 -0.73 | 0.76 0.83 1.04 | -0.32 0.70 0.22 | -0.07 0.48 -0.22 | 0.60 0.11 0.36 |
| Cl13 | 2.52 0.34 -0.43 | -0.47 0.44 -0.18 | -0.30 -0.13 -0.61 | -1.05 -0.71 0.78 | -0.16 -0.25 0.23 | -0.48 -1.50 0.58 |
| Cl14 | -0.16 0.05 -0.55 | 0.47 1.56 -0.10 | 1.51 2.33 -0.41 | 0.26 0.79 0.80 | 0.39 0.34 0.63 | 1.23 0.66 0.36 |
| Cl15 | 0.58 0.59 0.21 | -0.38 1.04 -0.32 | 0.69 2.04 0.62 | 0.03 -0.12 0.23 | 0.14 0.11 0.36 | 0.22 0.71 -0.25 |
| Cl16 | 0.32 0.77 -0.14 | -0.37 0.57 -0.01 | 1.35 1.94 -2.25 | 0.11 -0.20 0.07 | -0.66 -0.19 0.25 | 0.44 0.60 -0.37 |
| Cl17 | 0.20 -0.72 0.57 | 0.34 0.69 -0.44 | -0.28 -0.42 0.79 | -0.52 0.33 -0.08 | 0.16 0.44 -0.78 | -1.35 0.29 0.38 |
| Cl18 | -1.86 0.59 0.16 | -0.33 1.38 2.69 | 1.23 1.83 3.48 | -0.08 1.42 0.81 | 0.22 0.42 -0.86 | 0.74 -0.25 0.86 |
| Cl19 | 0.29 0.23 0.02 | -0.41 0.16 0.10 | 0.56 1.45 -0.35 | -0.30 0.05 -0.04 | -0.12 -0.03 -0.02 | -0.28 0.32 -0.08 |
| Cl20 | -1.21 0.23 0.46 | -0.55 -0.21 -0.48 | -0.24 0.76 1.16 | -0.02 -0.52 -1.01 | 0.31 -0.63 -0.42 | -0.10 -0.10 -0.57 |
| Cu1 | 1.59 -0.45 -0.66 | -0.04 -2.44 -0.45 | -0.87 -0.40 0.63 | -1.01 -0.54 0.03 | 0.23 0.09 -0.36 | -1.83 0.25 1.12 |
| Ga1 | 0.17 0.19 -0.20 | 0.14 0.42 0.09 | 0.23 0.29 -0.59 | -0.61 -0.11 -0.19 | -0.12 -0.06 0.10 | 0.05 0.92 -0.35 |
| Ag1 | -0.12 -0.15 -0.54 | 0.97 -0.53 0.17 | 0.20 -1.75 -1.75 | -0.16 0.18 -1.85 | -0.25 -0.78 -0.23 | 1.02 1.43 -1.26 |
| Cs1 | 1.20 1.51 0.27 | 0.37 -3.61 1.30 | -1.37 -0.29 -1.03 | -0.36 0.14 0.66 | -0.69 -0.12 0.74 | 0.15 -0.88 -0.36 |
| Cs2 | 0.01 -1.06 0.64 | -0.22 1.69 1.57 | -1.73 -0.25 1.19 | 0.17 -0.09 -0.03 | 0.29 0.60 -1.12 | -1.47 0.37 1.01 |
| Cs3 | -0.86 0.13 -0.29 | -1.01 -0.74 -0.15 | -1.40 0.08 -0.23 | -0.26 0.54 -0.29 | -0.42 -0.78 0.12 | 0.03 -0.07 -0.71 |
| Cs4 | -1.57 -1.83 0.10 | 0.70 2.52 -0.23 | -2.03 -2.81 -0.35 | 0.99 -0.44 0.21 | -0.27 0.91 -0.16 | -0.86 1.07 0.74 |
| Cs5 | 0.67 1.28 0.10 | 0.13 0.65 0.12 | 1.74 2.33 0.34 | -0.62 0.51 -0.18 | -0.48 -0.55 0.79 | 1.22 0.48 -1.00 |
| Cs6 | -0.21 -0.10 -0.23 | 0.91 -1.09 -2.36 | 1.87 -0.64 -0.38 | 0.93 -1.03 -0.46 | 0.61 0.95 -0.29 | 1.14 -0.54 1.16 |
| Cs7 | 0.88 0.28 -0.39 | 0.39 0.13 1.34 | 0.45 0.19 -2.03 | -0.94 -0.04 -0.16 | -1.00 -0.90 0.08 | -1.17 0.08 -1.55 |
| Cs8 | -0.22 0.14 0.20 | -0.65 1.45 0.62 | 0.74 1.42 0.36 | 0.70 0.71 0.97 | 0.70 0.80 -0.20 | 0.56 -0.32 1.44 |

They add this to e, in C/m²:

```
 0.073   0.004   0.070   0.025   0.022  -0.016
-0.009  -0.018   0.028   0.022   0.029   0.074
-0.009   0.030  -0.016   0.020   0.054   0.042
```

So the whole tensor is:

```
 0.046   0.007   0.065   0.017   0.030  -0.022
-0.014   0.018   0.037   0.028   0.022   0.071
-0.005   0.030  -0.041   0.027   0.048   0.034
```

Its largest entry has a size of 0.07 ± 0.01 C/m². None of the tests changes it in these digits. With the field's response in HSE06 instead it is 0.07 C/m², which the error bar leaves out.

The same shifts lower the elastic constants by ΛᵀΦ⁻¹Λ/V, from a mean of 46.1 GPa for C₁₁, C₂₂ and C₃₃ with the atoms held to 29.4. At zero field, in GPa, they are:

```
27.9  15.5   9.4  -0.8   0.2  -0.5
15.5  29.8  13.4  -0.7   0.2   1.8
 9.4  13.4  30.4  -0.8   0.5  -1.9
-0.8  -0.7  -0.8   6.7  -1.2   0.6
 0.2   0.2   0.5  -1.2   6.4  -1.3
-0.5   1.8  -1.9   0.6  -1.3   8.1
```

The response to a stress is d = e C⁻¹, in pC/N:

```
 1.80  -1.58   2.22   3.75   5.01  -1.22
-0.65  -0.66   2.37   4.58   6.24  10.13
-0.43   1.80  -1.75   5.29   9.56   4.46
```

Over all directions, the largest longitudinal coefficient, the charge on two faces for a force across them, is 9.9 ± 0.1 pC/N, along (0.55, 0.55, 0.63). Worked out again, it changes by 0.04 with every frequency raised by 0.03%, as the tests moved the first frozen mode, with its noise added in quadrature; by 0.01 with the Born charges raised by the program's estimate of their error. In quadrature those give 0.04. With the field's response in HSE06 instead it is 10.1 pC/N, which the error bar leaves out. The strained cells' mesh, cutoff and step weren't tested, and aren't in these error bars. In Kelvin's form, which doubles the shear constants, the lowest eigenvalue of the elastic constants is 9.9 GPa.

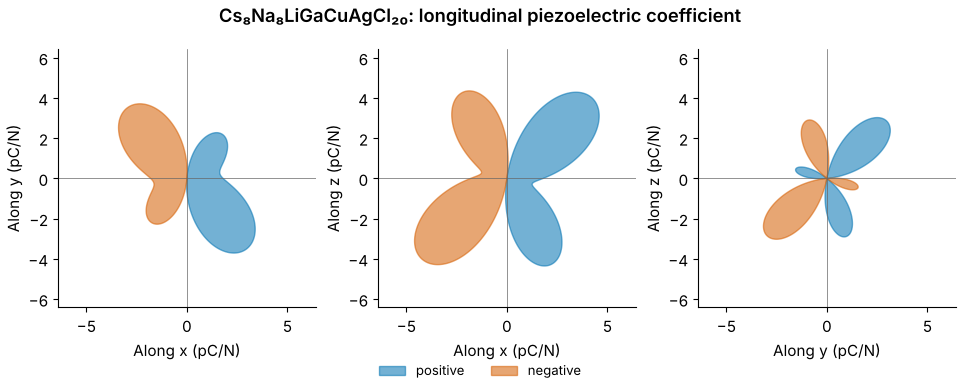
The longitudinal piezoelectric coefficient of polymorph F2 of Cs8Na8LiGaCuAgCl20 in the three Cartesian planes. The distance from the centre is its size along that direction, and the colour its sign. A plane that looks empty has almost none.

## Polarisation

The point group 1 is polar. A polarisation has a meaning only against a non-polar reference, and no centrosymmetric arrangement was found in this cell, so none is given.

## Second harmonics

Third-order perturbation theory in r²SCAN gives the electrons' static second-order susceptibility, half of which is the second-harmonic tensor. In pm/V, with the harmonic's polarisation as rows and the pump's pairs xx, yy, zz, yz, xz and xy as columns, it returned the susceptibility:

```
 0.6296  -0.2772   0.0283   0.4125  -0.1540   0.1308
 0.1308  -0.2503   0.7963  -0.4598   0.4125  -0.2772
-0.1540  -0.4598   0.2662   0.7963   0.0283   0.4125
```

Halved and averaged over the symmetry, that is:

```
 0.315  -0.139   0.014   0.206  -0.077   0.065
 0.065  -0.125   0.398  -0.230   0.206  -0.139
-0.077  -0.230   0.133   0.398   0.014   0.206
```

The largest static second-harmonic coefficient is d₂₃ = 0.3981 ± 0.0014 pm/V, and the root mean square for a powder is 0.379. That error bar is the program's own estimate, and leaves out the cutoff and the relaxation's tolerance, which can matter more. These are the limits at long wavelength. The indices' dispersion, which decides whether the phases can be matched, isn't included.

The error bars are numerical, and rounded up. They leave out the functional's own error, which is usually the larger, and all effects of temperature.

These are this log's own runs. The modes and the unstrained crystal's tensors are from those of the earlier logs, whose wall times name their builds.

```
Our DFT code, r²SCAN+rVV10, the stress and forces of a strained cell: 40 atoms (P1 at rest), 3×3×3 k-points, 500 eV, 24 s (median of 12 runs) on one NVIDIA H100 GPU
```

## Limits

All values are at 0 K, for a single domain.
